# The electronic properties of each polymorph of Se4Si3Cl4

The nominal charges in Se4Si3Cl4 are Se +4, Si -4 and Cl -1. A search with a learned interatomic potential found its low states, of which a few were chosen to stand for the rest. The states were relaxed in DFT (VASP 6.6.1, r²SCAN+rVV10, PAW, a cutoff of 600 eV, no spin-orbit coupling and no U), keeping their symmetry. They were picked by the potential's energies, as the lowest states of the close polymorphs and of some unlike ones, so some low states are left out. The relaxations used a coarser k-mesh than the final energies and bands. A structure is given by its space group, its conventional cell in Å and degrees, and one atom of each site, with its Wyckoff position and fractional coordinates. Wave vectors and meshes refer to the primitive cell that was calculated, which isn't always the one printed. An atom's neighbours are those within 1.2 times the distance of its nearest, with each distance scaled by the two atoms' covalent radii, and any within the sum of those radii.

The states, with their space group (at a looser tolerance than in the listed structures), their energy in meV per atom above the lowest in DFT and in the learned potential, their volume in Å³/atom, and their r²SCAN+rVV10 gap in eV:
S1 (an ordered state), P1: 0.0, 0.0, 27.72, 3.03 (4.67 in the hybrid)
S2 (an ordered state), P1: +0.7, +0.8, 27.83, 3.01 (4.66 in the hybrid)
S3 (an ordered state of polymorph S1), P1: +0.8, +0.8, 27.82, 3.04 (4.69 in the hybrid)
S4 (an ordered state), P1: +1.0, +1.2, 27.86, 3.01 (4.67 in the hybrid)
S5 (an ordered state), P-1: +1.1, +1.3, 27.78, 3.01 (4.65 in the hybrid)
S6 (an ordered state), P-1: +1.3, +1.4, 27.88, 3.02 (4.67 in the hybrid)
S7 (an ordered state of polymorph S16), P1: +2.6, +2.6, 27.99, 3.04 (4.63 in the hybrid)
S8 (an ordered state), P1: +2.8, +2.7, 28.04, 3.05 (4.70 in the hybrid)
S9 (an ordered state), P1: +3.2, +3.2, 28.07, 3.05 (4.70 in the hybrid)
S13 (an ordered state of polymorph S9), P1: +3.2, +3.4, 28.11, 3.06 (4.72 in the hybrid)
S16 (an ordered state), P1: +3.4, +3.5, 28.04, 3.03 (4.68 in the hybrid)
S39 (an ordered state), C2/m: +9.5, +8.6, 27.92, 2.79 (4.45 in the hybrid)
S37 (an ordered state), C2: +10.4, +8.2, 28.84, 2.71 (4.38 in the hybrid)
S42 (an ordered state), Ccce: +11.4, +8.9, 28.66, 2.66 (4.32 in the hybrid)
S43 (an ordered state), P1: +11.4, +9.0, 28.97, 2.73 (4.39 in the hybrid)
S48 (an ordered state), P1: +12.3, +9.7, 29.00, 2.70 (4.36 in the hybrid)
The hybrid's share of exact exchange is 1/ε∞. For S37, S39, S42, S3, S48, S6, S2, S5, S43, S4, S7, S16, S8, S9 and S13 it was taken from another low structure's ε∞. Any other ordering takes its framework's.

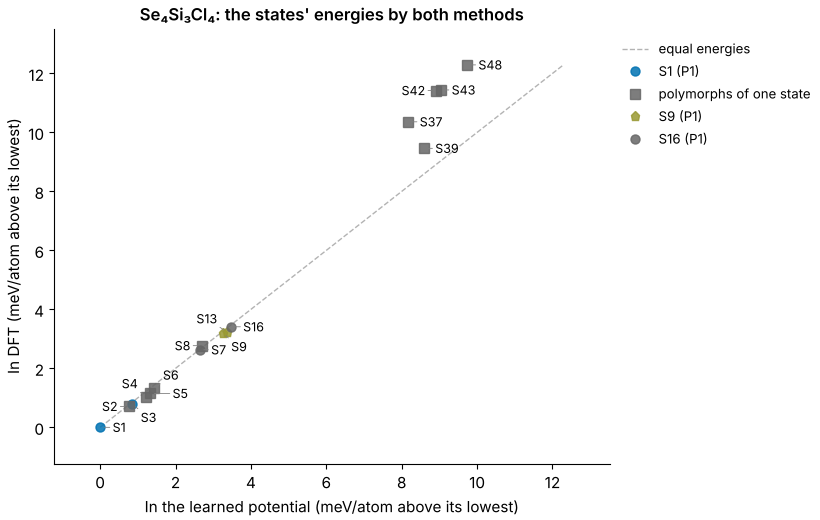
The static energies of the 16 states relaxed in r²SCAN+rVV10 against the learned potential's, by polymorph. Both put S1 lowest. After a common shift the two differ by 1.1 meV/atom, as a root mean square.

## Each polymorph's properties

The polymorphs' properties are for static structures, with no thermal expansion and no shift of the gap by vibrations.

Polymorph S1 at 100 K, from its state S1 alone, its lowest in free energy:
volume: 27.72 Å³/atom
r²SCAN+rVV10 gap: 3.030 eV
r²SCAN+rVV10 direct gap: 3.041 eV
gap in the hybrid: 4.675 eV
mean inverse hole mass: 0.45 per electron mass
mean inverse electron mass: -0.30 per electron mass (negative, so the band's curvature isn't resolved)
framework's ε∞: 3.75

Polymorph S1 at 200 K, from its state S1 alone, its lowest in free energy:
volume: 27.72 Å³/atom
r²SCAN+rVV10 gap: 3.030 eV
r²SCAN+rVV10 direct gap: 3.041 eV
gap in the hybrid: 4.675 eV
mean inverse hole mass: 0.45 per electron mass
mean inverse electron mass: -0.30 per electron mass (negative, so the band's curvature isn't resolved)
framework's ε∞: 3.75

Polymorph S1 at 300 K, from its state S1 alone, its lowest in free energy:
volume: 27.72 Å³/atom
r²SCAN+rVV10 gap: 3.030 eV
r²SCAN+rVV10 direct gap: 3.041 eV
gap in the hybrid: 4.675 eV
mean inverse hole mass: 0.45 per electron mass
mean inverse electron mass: -0.30 per electron mass (negative, so the band's curvature isn't resolved)
framework's ε∞: 3.75

Polymorph S1 at 450 K, from its state S1 alone, its lowest in free energy:
volume: 27.72 Å³/atom
r²SCAN+rVV10 gap: 3.030 eV
r²SCAN+rVV10 direct gap: 3.041 eV
gap in the hybrid: 4.675 eV
mean inverse hole mass: 0.45 per electron mass
mean inverse electron mass: -0.30 per electron mass (negative, so the band's curvature isn't resolved)
framework's ε∞: 3.75

Polymorph S1 at 600 K, from its state S1 alone, its lowest in free energy:
volume: 27.72 Å³/atom
r²SCAN+rVV10 gap: 3.030 eV
r²SCAN+rVV10 direct gap: 3.041 eV
gap in the hybrid: 4.675 eV
mean inverse hole mass: 0.45 per electron mass
mean inverse electron mass: -0.30 per electron mass (negative, so the band's curvature isn't resolved)
framework's ε∞: 3.75

Polymorph S1 at 750 K, from its state S3 alone, its lowest in free energy:
volume: 27.82 Å³/atom
r²SCAN+rVV10 gap: 3.040 eV
r²SCAN+rVV10 direct gap: 3.082 eV
gap in the hybrid: 4.691 eV
mean inverse hole mass: 0.43 per electron mass
mean inverse electron mass: -0.40 per electron mass (negative, so the band's curvature isn't resolved)

Polymorph S1 at 900 K, from its state S3 alone, its lowest in free energy:
volume: 27.82 Å³/atom
r²SCAN+rVV10 gap: 3.040 eV
r²SCAN+rVV10 direct gap: 3.082 eV
gap in the hybrid: 4.691 eV
mean inverse hole mass: 0.43 per electron mass
mean inverse electron mass: -0.40 per electron mass (negative, so the band's curvature isn't resolved)

Polymorph S1 at 1050 K, from its state S3 alone, its lowest in free energy:
volume: 27.82 Å³/atom
r²SCAN+rVV10 gap: 3.040 eV
r²SCAN+rVV10 direct gap: 3.082 eV
gap in the hybrid: 4.691 eV
mean inverse hole mass: 0.43 per electron mass
mean inverse electron mass: -0.40 per electron mass (negative, so the band's curvature isn't resolved)

Polymorph S1 at 1200 K, from its state S3 alone, its lowest in free energy:
volume: 27.82 Å³/atom
r²SCAN+rVV10 gap: 3.040 eV
r²SCAN+rVV10 direct gap: 3.082 eV
gap in the hybrid: 4.691 eV
mean inverse hole mass: 0.43 per electron mass
mean inverse electron mass: -0.40 per electron mass (negative, so the band's curvature isn't resolved)

Polymorph S1 at 1500 K, from its state S3 alone, its lowest in free energy:
volume: 27.82 Å³/atom
r²SCAN+rVV10 gap: 3.040 eV
r²SCAN+rVV10 direct gap: 3.082 eV
gap in the hybrid: 4.691 eV
mean inverse hole mass: 0.43 per electron mass
mean inverse electron mass: -0.40 per electron mass (negative, so the band's curvature isn't resolved)

Polymorph S1 at 1800 K, from its state S3 alone, its lowest in free energy:
volume: 27.82 Å³/atom
r²SCAN+rVV10 gap: 3.040 eV
r²SCAN+rVV10 direct gap: 3.082 eV
gap in the hybrid: 4.691 eV
mean inverse hole mass: 0.43 per electron mass
mean inverse electron mass: -0.40 per electron mass (negative, so the band's curvature isn't resolved)

Polymorph S2, which is taken as one ordered structure:
volume: 27.83 Å³/atom
r²SCAN+rVV10 gap: 3.011 eV
r²SCAN+rVV10 direct gap: 3.084 eV
gap in the hybrid: 4.663 eV
mean inverse hole mass: 0.46 per electron mass
mean inverse electron mass: -0.12 per electron mass (negative, so the band's curvature isn't resolved)

Polymorph S4, which is taken as one ordered structure:
volume: 27.86 Å³/atom
r²SCAN+rVV10 gap: 3.015 eV
r²SCAN+rVV10 direct gap: 3.111 eV
gap in the hybrid: 4.666 eV
mean inverse hole mass: 0.52 per electron mass
mean inverse electron mass: 1.43 per electron mass

Polymorph S5, which is taken as one ordered structure:
volume: 27.78 Å³/atom
r²SCAN+rVV10 gap: 3.005 eV
r²SCAN+rVV10 direct gap: 3.037 eV
gap in the hybrid: 4.654 eV
mean inverse hole mass: 0.49 per electron mass
mean inverse electron mass: 1.45 per electron mass

Polymorph S6, which is taken as one ordered structure:
volume: 27.88 Å³/atom
r²SCAN+rVV10 gap: 3.018 eV
r²SCAN+rVV10 direct gap: 3.088 eV
gap in the hybrid: 4.670 eV
mean inverse hole mass: 0.45 per electron mass
mean inverse electron mass: -0.34 per electron mass (negative, so the band's curvature isn't resolved)

Polymorph S16 at 100 K, from its state S7 alone, its lowest in free energy:
volume: 27.99 Å³/atom
r²SCAN+rVV10 gap: 3.037 eV
r²SCAN+rVV10 direct gap: 3.076 eV
gap in the hybrid: 4.633 eV
mean inverse hole mass: 0.28 per electron mass
mean inverse electron mass: -0.28 per electron mass (negative, so the band's curvature isn't resolved)

Polymorph S16 at 200 K, from its state S16 alone, its lowest in free energy:
volume: 28.04 Å³/atom
r²SCAN+rVV10 gap: 3.028 eV
r²SCAN+rVV10 direct gap: 3.127 eV
gap in the hybrid: 4.679 eV
mean inverse hole mass: -0.26 per electron mass (negative, so the band's curvature isn't resolved)
mean inverse electron mass: -0.20 per electron mass (negative, so the band's curvature isn't resolved)

Polymorph S16 at 300 K, from its state S16 alone, its lowest in free energy:
volume: 28.04 Å³/atom
r²SCAN+rVV10 gap: 3.028 eV
r²SCAN+rVV10 direct gap: 3.127 eV
gap in the hybrid: 4.679 eV
mean inverse hole mass: -0.26 per electron mass (negative, so the band's curvature isn't resolved)
mean inverse electron mass: -0.20 per electron mass (negative, so the band's curvature isn't resolved)

Polymorph S16 at 450 K, from its state S16 alone, its lowest in free energy:
volume: 28.04 Å³/atom
r²SCAN+rVV10 gap: 3.028 eV
r²SCAN+rVV10 direct gap: 3.127 eV
gap in the hybrid: 4.679 eV
mean inverse hole mass: -0.26 per electron mass (negative, so the band's curvature isn't resolved)
mean inverse electron mass: -0.20 per electron mass (negative, so the band's curvature isn't resolved)

Polymorph S16 at 600 K, from its state S16 alone, its lowest in free energy:
volume: 28.04 Å³/atom
r²SCAN+rVV10 gap: 3.028 eV
r²SCAN+rVV10 direct gap: 3.127 eV
gap in the hybrid: 4.679 eV
mean inverse hole mass: -0.26 per electron mass (negative, so the band's curvature isn't resolved)
mean inverse electron mass: -0.20 per electron mass (negative, so the band's curvature isn't resolved)

Polymorph S16 at 750 K, from its state S16 alone, its lowest in free energy:
volume: 28.04 Å³/atom
r²SCAN+rVV10 gap: 3.028 eV
r²SCAN+rVV10 direct gap: 3.127 eV
gap in the hybrid: 4.679 eV
mean inverse hole mass: -0.26 per electron mass (negative, so the band's curvature isn't resolved)
mean inverse electron mass: -0.20 per electron mass (negative, so the band's curvature isn't resolved)

Polymorph S16 at 900 K, from its state S16 alone, its lowest in free energy:
volume: 28.04 Å³/atom
r²SCAN+rVV10 gap: 3.028 eV
r²SCAN+rVV10 direct gap: 3.127 eV
gap in the hybrid: 4.679 eV
mean inverse hole mass: -0.26 per electron mass (negative, so the band's curvature isn't resolved)
mean inverse electron mass: -0.20 per electron mass (negative, so the band's curvature isn't resolved)

Polymorph S16 at 1050 K, from its state S16 alone, its lowest in free energy:
volume: 28.04 Å³/atom
r²SCAN+rVV10 gap: 3.028 eV
r²SCAN+rVV10 direct gap: 3.127 eV
gap in the hybrid: 4.679 eV
mean inverse hole mass: -0.26 per electron mass (negative, so the band's curvature isn't resolved)
mean inverse electron mass: -0.20 per electron mass (negative, so the band's curvature isn't resolved)

Polymorph S16 at 1200 K, from its state S16 alone, its lowest in free energy:
volume: 28.04 Å³/atom
r²SCAN+rVV10 gap: 3.028 eV
r²SCAN+rVV10 direct gap: 3.127 eV
gap in the hybrid: 4.679 eV
mean inverse hole mass: -0.26 per electron mass (negative, so the band's curvature isn't resolved)
mean inverse electron mass: -0.20 per electron mass (negative, so the band's curvature isn't resolved)

Polymorph S16 at 1500 K, from its state S16 alone, its lowest in free energy:
volume: 28.04 Å³/atom
r²SCAN+rVV10 gap: 3.028 eV
r²SCAN+rVV10 direct gap: 3.127 eV
gap in the hybrid: 4.679 eV
mean inverse hole mass: -0.26 per electron mass (negative, so the band's curvature isn't resolved)
mean inverse electron mass: -0.20 per electron mass (negative, so the band's curvature isn't resolved)

Polymorph S16 at 1800 K, from its state S16 alone, its lowest in free energy:
volume: 28.04 Å³/atom
r²SCAN+rVV10 gap: 3.028 eV
r²SCAN+rVV10 direct gap: 3.127 eV
gap in the hybrid: 4.679 eV
mean inverse hole mass: -0.26 per electron mass (negative, so the band's curvature isn't resolved)
mean inverse electron mass: -0.20 per electron mass (negative, so the band's curvature isn't resolved)

Polymorph S8, which is taken as one ordered structure:
volume: 28.04 Å³/atom
r²SCAN+rVV10 gap: 3.051 eV
r²SCAN+rVV10 direct gap: 3.071 eV
gap in the hybrid: 4.699 eV
mean inverse hole mass: 0.26 per electron mass
mean inverse electron mass: 0.24 per electron mass

Polymorph S9 at 100 K, from its state S9 alone, its lowest in free energy:
volume: 28.07 Å³/atom
r²SCAN+rVV10 gap: 3.052 eV
r²SCAN+rVV10 direct gap: 3.084 eV
gap in the hybrid: 4.703 eV
mean inverse hole mass: 0.26 per electron mass
mean inverse electron mass: 1.31 per electron mass

Polymorph S9 at 200 K, from its state S13 alone, its lowest in free energy:
volume: 28.11 Å³/atom
r²SCAN+rVV10 gap: 3.064 eV
r²SCAN+rVV10 direct gap: 3.084 eV
gap in the hybrid: 4.715 eV
mean inverse hole mass: 0.67 per electron mass
mean inverse electron mass: 1.27 per electron mass

Polymorph S9 at 300 K, from its state S13 alone, its lowest in free energy:
volume: 28.11 Å³/atom
r²SCAN+rVV10 gap: 3.064 eV
r²SCAN+rVV10 direct gap: 3.084 eV
gap in the hybrid: 4.715 eV
mean inverse hole mass: 0.67 per electron mass
mean inverse electron mass: 1.27 per electron mass

Polymorph S9 at 450 K, from its state S13 alone, its lowest in free energy:
volume: 28.11 Å³/atom
r²SCAN+rVV10 gap: 3.064 eV
r²SCAN+rVV10 direct gap: 3.084 eV
gap in the hybrid: 4.715 eV
mean inverse hole mass: 0.67 per electron mass
mean inverse electron mass: 1.27 per electron mass

Polymorph S9 at 600 K, from its state S13 alone, its lowest in free energy:
volume: 28.11 Å³/atom
r²SCAN+rVV10 gap: 3.064 eV
r²SCAN+rVV10 direct gap: 3.084 eV
gap in the hybrid: 4.715 eV
mean inverse hole mass: 0.67 per electron mass
mean inverse electron mass: 1.27 per electron mass

Polymorph S9 at 750 K, from its state S13 alone, its lowest in free energy:
volume: 28.11 Å³/atom
r²SCAN+rVV10 gap: 3.064 eV
r²SCAN+rVV10 direct gap: 3.084 eV
gap in the hybrid: 4.715 eV
mean inverse hole mass: 0.67 per electron mass
mean inverse electron mass: 1.27 per electron mass

Polymorph S9 at 900 K, from its state S13 alone, its lowest in free energy:
volume: 28.11 Å³/atom
r²SCAN+rVV10 gap: 3.064 eV
r²SCAN+rVV10 direct gap: 3.084 eV
gap in the hybrid: 4.715 eV
mean inverse hole mass: 0.67 per electron mass
mean inverse electron mass: 1.27 per electron mass

Polymorph S9 at 1050 K, from its state S13 alone, its lowest in free energy:
volume: 28.11 Å³/atom
r²SCAN+rVV10 gap: 3.064 eV
r²SCAN+rVV10 direct gap: 3.084 eV
gap in the hybrid: 4.715 eV
mean inverse hole mass: 0.67 per electron mass
mean inverse electron mass: 1.27 per electron mass

Polymorph S9 at 1200 K, from its state S13 alone, its lowest in free energy:
volume: 28.11 Å³/atom
r²SCAN+rVV10 gap: 3.064 eV
r²SCAN+rVV10 direct gap: 3.084 eV
gap in the hybrid: 4.715 eV
mean inverse hole mass: 0.67 per electron mass
mean inverse electron mass: 1.27 per electron mass

Polymorph S9 at 1500 K, from its state S13 alone, its lowest in free energy:
volume: 28.11 Å³/atom
r²SCAN+rVV10 gap: 3.064 eV
r²SCAN+rVV10 direct gap: 3.084 eV
gap in the hybrid: 4.715 eV
mean inverse hole mass: 0.67 per electron mass
mean inverse electron mass: 1.27 per electron mass

Polymorph S9 at 1800 K, from its state S13 alone, its lowest in free energy:
volume: 28.11 Å³/atom
r²SCAN+rVV10 gap: 3.064 eV
r²SCAN+rVV10 direct gap: 3.084 eV
gap in the hybrid: 4.715 eV
mean inverse hole mass: 0.67 per electron mass
mean inverse electron mass: 1.27 per electron mass

Polymorph S39, which is taken as one ordered structure:
volume: 27.92 Å³/atom
r²SCAN+rVV10 gap: 2.786 eV
r²SCAN+rVV10 direct gap: 3.029 eV
gap in the hybrid: 4.451 eV
mean inverse hole mass: 0.60 per electron mass
mean inverse electron mass: 0.67 per electron mass

Polymorph S37, which is taken as one ordered structure:
volume: 28.84 Å³/atom
r²SCAN+rVV10 gap: 2.705 eV
r²SCAN+rVV10 direct gap: 2.716 eV
gap in the hybrid: 4.384 eV
mean inverse hole mass: 0.51 per electron mass
mean inverse electron mass: 0.70 per electron mass

Polymorph S42, which is taken as one ordered structure:
volume: 28.66 Å³/atom
r²SCAN+rVV10 gap: 2.657 eV
r²SCAN+rVV10 direct gap: 2.719 eV
gap in the hybrid: 4.324 eV
mean inverse hole mass: 0.38 per electron mass
mean inverse electron mass: 0.48 per electron mass

Polymorph S43, which is taken as one ordered structure:
volume: 28.97 Å³/atom
r²SCAN+rVV10 gap: 2.731 eV
r²SCAN+rVV10 direct gap: 2.731 eV
gap in the hybrid: 4.390 eV
mean inverse hole mass: 0.50 per electron mass
mean inverse electron mass: 0.42 per electron mass

Polymorph S48, which is taken as one ordered structure:
volume: 29.00 Å³/atom
r²SCAN+rVV10 gap: 2.698 eV
r²SCAN+rVV10 direct gap: 2.708 eV
gap in the hybrid: 4.357 eV
mean inverse hole mass: 0.52 per electron mass
mean inverse electron mass: 0.46 per electron mass

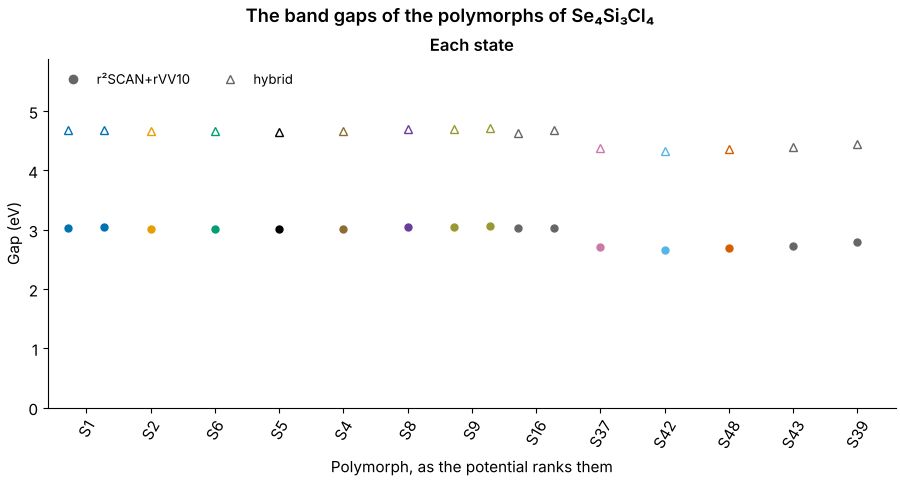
The gaps of each polymorph's states that have DFT, with the hybrid's as triangles; in r²SCAN+rVV10 S1 has 3.03 to 3.04 eV.

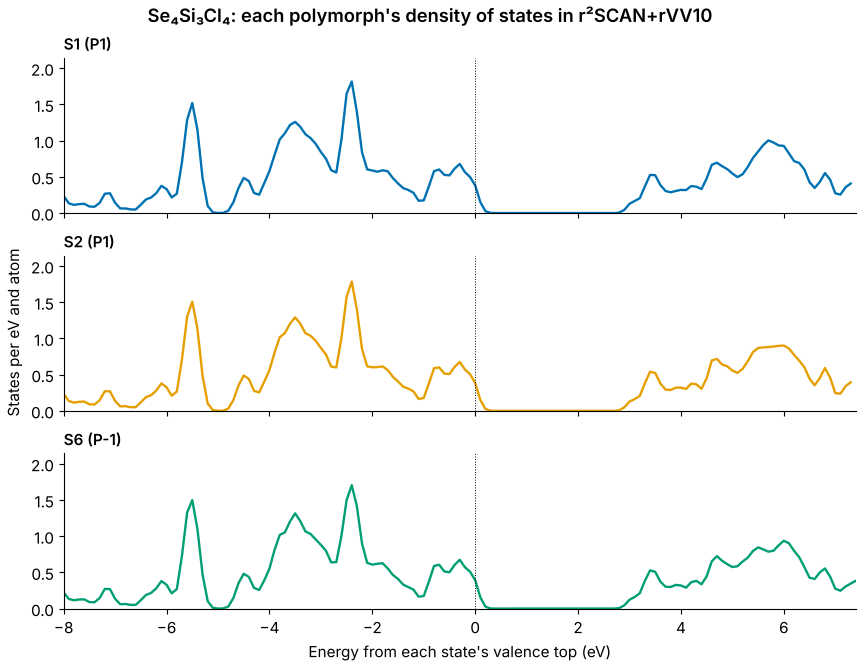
The density of states of S1, S2 and S6, the lowest 3 polymorphs in the potential at 300 K that have DFT. Each state's valence top is put at 0, and each is smeared by 0.1 eV.
